# Powder patterns and thermal motion: Li20Zr2Ti, polymorph F1

DFT here is VASP in r²SCAN+rVV10.

Li20Zr2Ti is treated as an alloy, with no charges.

The phonons here are calculated in the learned interatomic potential that was used for the structure search.

A powder pattern is how a laboratory would recognise the phase. The lines' places follow from the cell by Bragg's law, λ = 2d sin θ, and their strengths from the structure factor F = Σ f·exp(−2π² g·U·g)·exp(2πi g·r), summed over the atoms. Here g is the reciprocal vector of length 1/d, r an atom's place, U its tensor of mean square displacements, and f its scattering strength. For X-rays f starts at the atomic number and falls with sin θ/λ, and for neutrons it's a fixed length, which doesn't grow with the atomic number. Both come from standard tables for neutral, natural atoms. The wavelength is set to λ = 1.5406 Å (copper Kα₁) throughout.

Polymorph F1's values are those of ordering F1-1 (P1, 23 atoms) alone. It stands for 100% of the weight at 300 K, which is its own and that of any other orderings that weren't calculated and are assigned to it. It is periodic, so disorder among the sites isn't included.

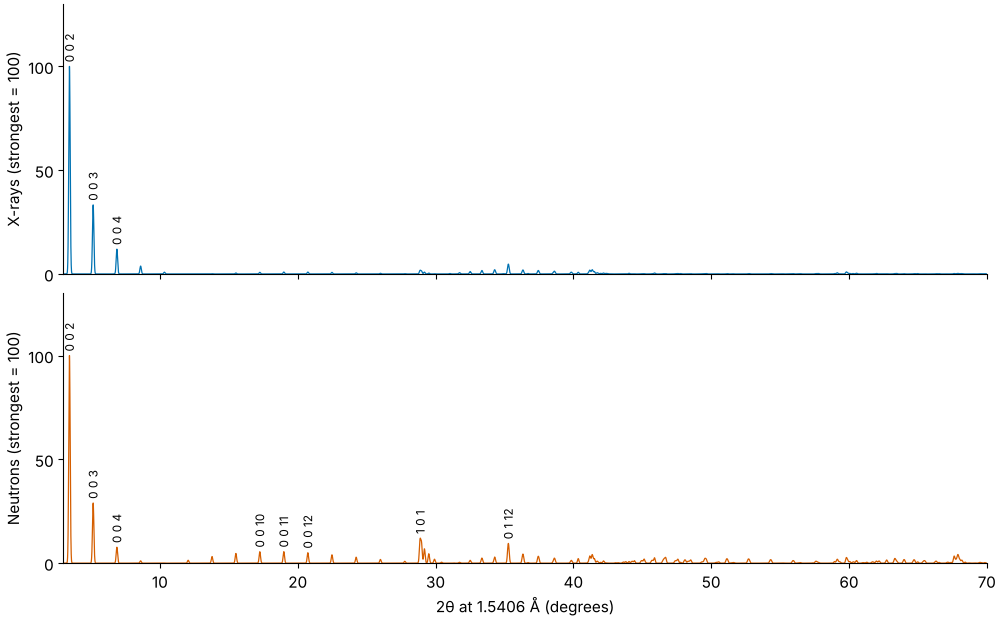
The calculated powder pattern of F1, for X-rays (top) and neutrons (bottom). Lines are given a full width of 0.12°, and some strong peaks are labelled, in the conventional cell of F1, by the reflection that adds the most at their top.

## Polymorph F1

DFT's static cell, in P1, has a = 3.082, b = 3.082 and c = 50.257 Å, with α = 88.3°, β = 88.3° and γ = 89.8°. The thermal strain comes from the learned potential's phonons in twelve strained cells. To first order it is the elastic compliance times Σ E·γ/V, where E is a mode's energy with its zero-point part, γ its Grüneisen tensor and V the volume. At 300 K that gives 0.30%, 0.30% and 2.28% along a, b and c. The cell then has a = 3.091, b = 3.091 and c = 51.405 Å, with α = 88.4°, β = 88.4° and γ = 89.8°, which is 2.9% larger in volume. The fractional coordinates are left as DFT's.

### Thermal motion

An atom of mass m has U = Σ E·e·e*/(m·ω²), averaged over the mesh's wave vectors and summed over the branches, where E is a mode's energy with its zero-point part and e the atom's part of its eigenvector. These come from the learned potential's harmonic phonons, on a mesh of 22×22×2. A finite mesh misses a little of the longest waves' motion. At 300 K the distinct sites have the following, in Å², with B = 8π²U for the mean.

| Element and Wyckoff letter | x | y | z | Least U | Middle | Greatest | Mean U | B |
| --- | --- | --- | --- | --- | --- | --- | --- | --- |
| Li a | 0.0269 | 0.6271 | 0.9603 | 0.0244 | 0.0288 | 0.0289 | 0.0274 | 2.16 |
| Li a | 0.7180 | 0.3158 | 0.5712 | 0.0417 | 0.0422 | 0.0424 | 0.0421 | 3.32 |
| Li a | 0.6799 | 0.2768 | 0.6576 | 0.0415 | 0.0421 | 0.0423 | 0.0420 | 3.32 |
| Li a | 0.2822 | 0.8907 | 0.4411 | 0.0414 | 0.0420 | 0.0424 | 0.0419 | 3.31 |
| Li a | 0.5412 | 0.1504 | 0.9188 | 0.0363 | 0.0365 | 0.0421 | 0.0383 | 3.02 |
| Li a | 0.9430 | 0.5432 | 0.1386 | 0.0243 | 0.0289 | 0.0289 | 0.0274 | 2.16 |
| Li a | 0.2029 | 0.8027 | 0.6143 | 0.0416 | 0.0422 | 0.0424 | 0.0421 | 3.32 |
| Li a | 0.8035 | 0.4077 | 0.3978 | 0.0415 | 0.0418 | 0.0422 | 0.0418 | 3.30 |
| Li a | 0.1069 | 0.7094 | 0.7881 | 0.0412 | 0.0413 | 0.0417 | 0.0414 | 3.27 |
| Li a | 0.3632 | 0.9560 | 0.2683 | 0.0395 | 0.0411 | 0.0414 | 0.0407 | 3.21 |
| Li a | 0.7504 | 0.3692 | 0.4845 | 0.0416 | 0.0421 | 0.0425 | 0.0421 | 3.32 |
| Li a | 0.2267 | 0.8400 | 0.5280 | 0.0417 | 0.0422 | 0.0425 | 0.0421 | 3.33 |
| Li a | 0.1544 | 0.7502 | 0.7016 | 0.0416 | 0.0419 | 0.0422 | 0.0419 | 3.31 |
| Li a | 0.6330 | 0.2280 | 0.7450 | 0.0414 | 0.0416 | 0.0422 | 0.0418 | 3.30 |
| Li a | 0.3230 | 0.9250 | 0.3547 | 0.0413 | 0.0416 | 0.0420 | 0.0417 | 3.29 |
| Li a | 0.8380 | 0.4376 | 0.3118 | 0.0411 | 0.0413 | 0.0416 | 0.0413 | 3.26 |
| Li a | 0.5762 | 0.1874 | 0.8317 | 0.0397 | 0.0412 | 0.0414 | 0.0408 | 3.22 |
| Li a | 0.0540 | 0.6652 | 0.8758 | 0.0395 | 0.0397 | 0.0406 | 0.0399 | 3.15 |
| Li a | 0.4138 | 0.0179 | 0.1808 | 0.0363 | 0.0364 | 0.0420 | 0.0382 | 3.02 |
| Li a | 0.8876 | 0.4865 | 0.2243 | 0.0396 | 0.0397 | 0.0404 | 0.0399 | 3.15 |
| Ti a | 0.9845 | 0.5846 | 0.0494 | 0.0098 | 0.0099 | 0.0151 | 0.0116 | 0.92 |
| Zr a | 0.5031 | 0.1033 | 0.0093 | 0.0085 | 0.0085 | 0.0159 | 0.0110 | 0.86 |
| Zr a | 0.4661 | 0.0662 | 0.0896 | 0.0085 | 0.0085 | 0.0159 | 0.0110 | 0.87 |

| T (K) | Mean U of Li | Mean U of Ti | Mean U of Zr |
| --- | --- | --- | --- |
| 0 | 0.0127 | 0.0023 | 0.0017 |
| 100 | 0.0176 | 0.0045 | 0.0040 |
| 200 | 0.0280 | 0.0080 | 0.0074 |
| 300 | 0.0397 | 0.0116 | 0.0110 |
| 400 | 0.0519 | 0.0153 | 0.0145 |
| 600 | 0.0766 | 0.0228 | 0.0217 |
| 900 | 0.1141 | 0.0340 | 0.0325 |

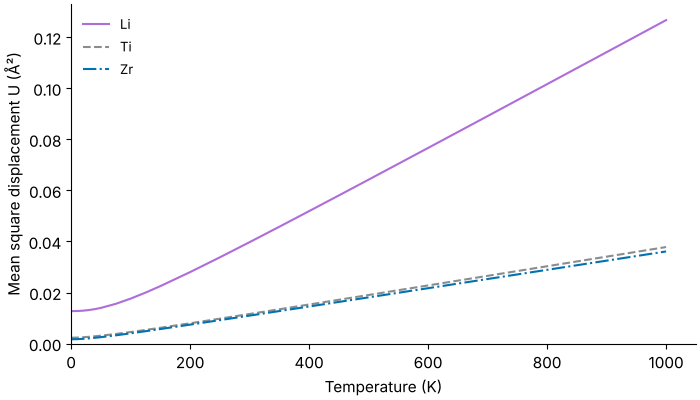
The harmonic mean square displacement along one direction in F1, averaged over directions and over each element's atoms. What remains at 0 K is zero-point motion.

### The strongest X-ray line, worked through

For 0 0 2, d = 25.6819 Å, so 2θ = 3.44° and sin θ/λ = 0.0195 per Å. Each element's sum is over its atoms in the calculated cell of 23, and holds their phases and thermal factors.

| Element | f (electrons) | Sum, real part | Imaginary part |
| --- | --- | --- | --- |
| Li | 2.95 | −2.209 | −1.636 |
| Ti | 21.86 | 0.813 | 0.582 |
| Zr | 39.79 | 1.423 | 1.019 |

Adding f times each sum gives |F| = 83.4 electrons. The line's strength is |F|² times the number of equivalent reflections, 2, times the Lorentz and polarisation factor (1 + cos²2θ)/(sin²θ·cos θ) = 2220.1. Neutrons have the same form without the factor 1 + cos²2θ.

### Lines

From 2θ = 3.1° to 70°, 47 distinct reflections reach 1% of the strongest for X-rays or for neutrons. Reflections that overlap are listed apart.

| h k l | d (Å) | 2θ (°) | Equivalents | X-ray F (electrons) | X-ray strength (strongest = 100) | Neutron F (fm) | Neutron strength (strongest = 100) |
| --- | --- | --- | --- | --- | --- | --- | --- |
| 0 0 2 | 25.6819 | 3.44 | 2 | 83.4 | 100.0 | 14.3 | 100.0 |
| 0 0 3 | 17.1212 | 5.16 | 2 | 72.2 | 33.3 | 11.6 | 29.0 |
| 0 0 4 | 12.8409 | 6.88 | 2 | 57.7 | 11.9 | 7.9 | 7.7 |
| 0 0 5 | 10.2727 | 8.60 | 2 | 40.8 | 3.8 | 3.8 | 1.1 |
| 0 0 7 | 7.3377 | 12.05 | 2 | 5.6 | 0.0 | 5.9 | 1.4 |
| 0 0 8 | 6.4205 | 13.78 | 2 | 11.2 | 0.1 | 10.2 | 3.2 |
| 0 0 9 | 5.7071 | 15.51 | 2 | 25.8 | 0.5 | 13.9 | 4.7 |
| 0 0 10 | 5.1364 | 17.25 | 2 | 37.3 | 0.8 | 16.7 | 5.5 |
| 0 0 11 | 4.6694 | 18.99 | 2 | 45.2 | 0.9 | 18.4 | 5.5 |
| 0 0 12 | 4.2803 | 20.74 | 2 | 48.8 | 0.9 | 19.1 | 5.0 |
| 0 0 13 | 3.9511 | 22.48 | 2 | 48.5 | 0.8 | 18.5 | 4.0 |
| 0 0 14 | 3.6688 | 24.24 | 2 | 44.1 | 0.5 | 16.8 | 2.9 |
| 0 0 15 | 3.4242 | 26.00 | 2 | 36.1 | 0.3 | 14.1 | 1.8 |
| 0 1 0 | 3.0899 | 28.87 | 2 | 46.1 | 0.4 | 19.1 | 2.7 |
| 0 1 1 | 3.0896 | 28.87 | 2 | 45.9 | 0.4 | 19.1 | 2.7 |
| 1 0 0 | 3.0896 | 28.87 | 2 | 46.1 | 0.4 | 19.1 | 2.7 |
| 1 0 1 | 3.0893 | 28.88 | 2 | 45.9 | 0.4 | 19.1 | 2.7 |
| 0 1 −1 | 3.0791 | 28.98 | 2 | 42.3 | 0.3 | 18.1 | 2.4 |
| 1 0 −1 | 3.0788 | 28.98 | 2 | 42.4 | 0.3 | 18.0 | 2.3 |
| 0 1 2 | 3.0782 | 28.98 | 2 | 42.0 | 0.3 | 17.8 | 2.3 |
| 1 0 2 | 3.0779 | 28.99 | 2 | 41.9 | 0.3 | 17.9 | 2.3 |
| 0 1 −2 | 3.0575 | 29.18 | 2 | 35.0 | 0.2 | 15.8 | 1.8 |
| 1 0 −2 | 3.0572 | 29.19 | 2 | 35.0 | 0.2 | 15.8 | 1.8 |
| 0 1 3 | 3.0561 | 29.20 | 2 | 34.4 | 0.2 | 15.5 | 1.7 |
| 1 0 3 | 3.0557 | 29.20 | 2 | 34.5 | 0.2 | 15.4 | 1.7 |
| 0 1 −3 | 3.0258 | 29.50 | 2 | 24.7 | 0.1 | 12.5 | 1.1 |
| 1 0 −3 | 3.0255 | 29.50 | 2 | 24.7 | 0.1 | 12.5 | 1.1 |
| 0 1 4 | 3.0238 | 29.52 | 2 | 23.8 | 0.1 | 12.3 | 1.1 |
| 1 0 4 | 3.0234 | 29.52 | 2 | 23.8 | 0.1 | 12.3 | 1.1 |
| 0 1 −11 | 2.5437 | 35.26 | 2 | 105.5 | 1.4 | 23.5 | 2.8 |
| 1 0 −11 | 2.5436 | 35.26 | 2 | 105.5 | 1.4 | 23.5 | 2.8 |
| 0 1 12 | 2.5399 | 35.31 | 2 | 105.8 | 1.4 | 23.4 | 2.7 |
| 1 0 12 | 2.5396 | 35.31 | 2 | 105.7 | 1.4 | 23.4 | 2.7 |
| 0 1 −12 | 2.4721 | 36.31 | 2 | 70.1 | 0.6 | 16.6 | 1.3 |
| 1 0 −12 | 2.4721 | 36.31 | 2 | 70.2 | 0.6 | 16.6 | 1.3 |
| 0 1 13 | 2.4684 | 36.37 | 2 | 70.3 | 0.6 | 16.4 | 1.3 |
| 1 0 13 | 2.4680 | 36.37 | 2 | 70.2 | 0.6 | 16.4 | 1.3 |
| 0 1 −13 | 2.4010 | 37.43 | 2 | 68.3 | 0.5 | 15.1 | 1.0 |
| 1 0 14 | 2.3970 | 37.49 | 2 | 67.6 | 0.5 | 15.4 | 1.1 |
| 0 0 23 | 2.2332 | 40.36 | 2 | 93.3 | 0.8 | 23.5 | 2.2 |
| 1 1 1 | 2.1903 | 41.18 | 2 | 101.0 | 0.9 | 21.7 | 1.8 |
| 1 −1 0 | 2.1810 | 41.36 | 2 | 100.9 | 0.9 | 21.7 | 1.8 |
| 0 0 24 | 2.1402 | 42.19 | 2 | 62.3 | 0.3 | 16.7 | 1.0 |
| 1 1 −11 | 1.9517 | 46.49 | 2 | 39.5 | 0.1 | 18.3 | 1.0 |
| 1 1 13 | 1.9480 | 46.58 | 2 | 39.6 | 0.1 | 18.4 | 1.0 |
| −1 1 12 | 1.9434 | 46.70 | 2 | 39.5 | 0.1 | 18.3 | 1.0 |
| 1 −1 12 | 1.9432 | 46.71 | 2 | 39.5 | 0.1 | 18.3 | 1.0 |

## Limits

As a test, six supercells were drawn from the harmonic phonons' own distribution of displacements, with zero-point motion. This is the rms force that the harmonic constants miss in them, as a share of the whole, at the first of 100, 300 and 600 K where it passes 40%. The test's supercell is smaller than the phonons', and has harmonic constants of its own. A large share need not shift an element's mean frequency much.

| T (K) | All atoms of F1 | Li | Ti | Zr |
| --- | --- | --- | --- | --- |
| 600 | 38% | 44% | 27% | 27% |

Texture, absorption, anomalous scattering and diffuse scattering are left out. Each ordering is periodic, so lines that come only from its order would be weaker, broader or absent in a disordered sample. For Li in F1 44% of the rms force isn't harmonic at 600 K, so that element's motion is rough from there.
